# The orderings of Si4SnPbO12 on framework F2

The nominal charges in Si4SnPbO12 are Si +4, Sn +4, Pb +4 and O -2. This lists ways in which its elements can be arranged on one framework, each relaxed, atoms and cell together. These energies come from a learned interatomic potential, not from DFT, and are for static structures at zero pressure.

Framework F2 was taken from state S6. In its cell of 36 atoms, Sn and Pb share sites, which gives 6 arrangements. With the shared sites taken as alike it has space group C2/c, and 8 symmetry operations map the cell on itself. Symmetry leaves 2 distinct ones, and all were relaxed.

The mean cell, in Å and degrees: a 7.398, b 7.398, c 9.464, α 102.7, β 69.4, γ 74.4
Its other atoms, in fractional coordinates:
Si 0.120 0.197 0.914
Si 0.283 0.282 0.164
Si 0.723 0.210 0.328
Si 0.886 0.297 0.579
Si 0.120 0.696 0.416
Si 0.285 0.780 0.666
Si 0.720 0.711 0.828
Si 0.888 0.795 0.077
O 0.406 0.588 0.694
O 0.901 0.845 0.441
O 0.450 0.353 0.041
O 0.314 0.241 0.793
O 0.556 0.140 0.451
O 0.691 0.254 0.702
O 0.872 0.255 0.409
O 0.852 0.025 0.159
O 0.133 0.239 0.085
O 0.156 0.466 0.334
O 0.596 0.906 0.804
O 0.108 0.647 0.049
O 0.408 0.087 0.188
O 0.901 0.344 0.938
O 0.452 0.851 0.542
O 0.313 0.739 0.292
O 0.554 0.639 0.950
O 0.694 0.752 0.201
O 0.869 0.756 0.909
O 0.849 0.527 0.659
O 0.137 0.735 0.584
O 0.156 0.967 0.834
O 0.598 0.404 0.303
O 0.104 0.148 0.555
The shared sites:
1 0.617 0.006 0.622
2 0.390 0.484 0.871
3 0.618 0.506 0.121
4 0.388 0.987 0.371

Each line gives the elements on the shared sites in that order, the space group before relaxing if it isn't P1, the number of arrangements that symmetry makes the same as this one, the relaxed volume in Å³/atom, and the energy in meV per atom above the lowest state of Si4SnPbO12 that the search found. 

Sn Pb Pb Sn, P-1, ×4, 12.16, +0.8
Sn Pb Sn Pb, C2, ×2, 12.16, +2.1

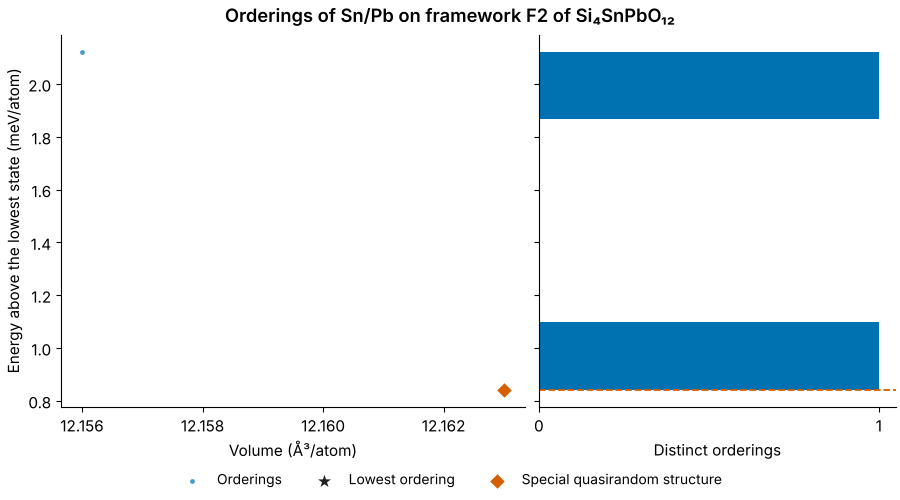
The 2 distinct orderings of Sn/Pb in the 36-atom cell of framework F2 lie from +0.8 to +2.1 meV/atom once relaxed. The special quasirandom structure lies at +0.8. The mean over all arrangements is +1.3.
